# Phonon polaritons: Al5N3P2O12, polymorph S1

The nominal charges in Al5N3P2O12 are Al +3, N +5, P -3 and O -2.

The modes are from r²SCAN+rVV10, and the response to a field from r²SCAN, in our DFT code.

Light and a polar vibration of the same frequency mix into a phonon polariton. Its wave vector is k = 2πν√ε(ν), where ε(ν) is ε∞ plus each mode's S/(ν₀² − ν²). The strengths S follow from the Born charges and the modes, and are printed in the log of the infrared spectrum.

With ε∞ of 2.484, 2.492 and 2.456 along x, y and z, and without damping, these give the following. A dash marks a negative permittivity, at which no wave travels. Only the diagonal is used, which is approximate in a crystal of this low symmetry.

| cm⁻¹ | ε xx | ε yy | ε zz | k/2π along x, y, z's fields (cm⁻¹) |
| --- | --- | --- | --- | --- |
| 40.4 | 4.82 | 5.82 | 4.76 | 89 97 88 |
| 80.4 | 5.20 | 7.25 | 4.92 | 183 216 178 |
| 120.4 | 4.73 | 6.14 | 4.36 | 262 298 251 |
| 160.4 | 5.33 | 47.57 | 15.45 | 370 1106 631 |
| 200.4 | 4.95 | -19.25 | -1.88 | 446 – – |
| 240.4 | 5.56 | 5.94 | 5.70 | 567 586 574 |
| 280.4 | 8.29 | -2.02 | 4.46 | 807 – 592 |
| 320.4 | 5.39 | 4.78 | 3.82 | 744 700 626 |
| 360.4 | 3.38 | 3.57 | 6.72 | 663 681 934 |
| 400.4 | 7.95 | 2.52 | 28.48 | 1129 635 2137 |
| 440.4 | 4.84 | -9.50 | -2.22 | 969 – – |
| 480.4 | 2.76 | 1.29 | 6.92 | 797 545 1264 |
| 520.4 | 4.31 | 30.54 | 1.70 | 1080 2876 678 |
| 560.4 | 3.28 | 0.39 | 6.27 | 1015 351 1403 |
| 600.4 | -0.44 | 4.36 | 11.52 | – 1254 2037 |
| 640.4 | 1.52 | 4.00 | 4.20 | 789 1281 1312 |
| 680.4 | -21.04 | -2.84 | -15.96 | – – – |
| 720.4 | 1.27 | 7.15 | 11.12 | 812 1926 2403 |
| 760.4 | 1.43 | 0.91 | 1.96 | 909 726 1065 |
| 800.4 | 2.14 | 1.27 | 2.42 | 1171 901 1246 |
| 840.4 | 3.54 | -1.72 | -6.47 | 1582 – – |
| 880.4 | -3.30 | 0.10 | 2.78 | – 273 1467 |
| 920.4 | 9.53 | 18.31 | 12.93 | 2842 3938 3310 |
| 960.4 | 11.46 | 1.75 | 9.45 | 3251 1269 2952 |
| 1000.4 | 2.33 | 2.27 | 1.71 | 1528 1509 1309 |
| 1040.4 | 0.45 | 1.37 | 0.15 | 695 1219 409 |
| 1080.4 | 35.30 | 3.55 | 6.45 | 6419 2036 2745 |
| 1120.4 | 9.52 | 21.90 | 2.71 | 3458 5243 1845 |
| 1160.4 | -2.24 | 0.57 | 0.27 | – 880 598 |
| 1200.4 | -0.66 | 0.08 | 0.13 | – 349 432 |
| 1240.4 | 0.64 | 1.11 | 1.04 | 989 1306 1263 |
| 1280.4 | 1.08 | 1.41 | 1.35 | 1329 1520 1485 |
| 1320.4 | 1.33 | 1.58 | 1.53 | 1523 1662 1631 |
| 1360.4 | 1.50 | 1.70 | 1.65 | 1666 1776 1748 |
| 1400.4 | 1.62 | 1.79 | 1.74 | 1785 1876 1850 |
| 1440.4 | 1.72 | 1.87 | 1.82 | 1889 1967 1942 |
| 1480.4 | 1.80 | 1.92 | 1.88 | 1984 2053 2029 |
| 1520.4 | 1.86 | 1.97 | 1.93 | 2073 2135 2111 |
| 1560.4 | 1.91 | 2.01 | 1.97 | 2158 2214 2191 |
| 1600.4 | 1.96 | 2.05 | 2.01 | 2240 2291 2268 |
| 1640.4 | 2.00 | 2.08 | 2.04 | 2318 2366 2343 |
| 1680.4 | 2.03 | 2.11 | 2.07 | 2395 2439 2417 |
| 1720.4 | 2.06 | 2.13 | 2.09 | 2470 2512 2489 |
| 1760.4 | 2.09 | 2.15 | 2.12 | 2544 2583 2560 |
| 1800.4 | 2.11 | 2.17 | 2.14 | 2617 2654 2631 |
| 1840.4 | 2.13 | 2.19 | 2.15 | 2689 2724 2701 |
| 1880.4 | 2.15 | 2.21 | 2.17 | 2760 2793 2770 |
| 1920.4 | 2.17 | 2.22 | 2.19 | 2830 2862 2839 |
| 1960.4 | 2.19 | 2.24 | 2.20 | 2900 2931 2907 |
| 2000.4 | 2.20 | 2.25 | 2.21 | 2969 2999 2975 |
| 2040.4 | 2.22 | 2.26 | 2.22 | 3038 3067 3043 |
| 2080.4 | 2.23 | 2.27 | 2.23 | 3107 3134 3110 |
| 2120.4 | 2.24 | 2.28 | 2.24 | 3175 3202 3177 |
| 2160.4 | 2.25 | 2.29 | 2.25 | 3242 3269 3243 |
| 2200.4 | 2.26 | 2.30 | 2.26 | 3310 3335 3310 |
| 2240.4 | 2.27 | 2.31 | 2.27 | 3377 3402 3376 |
| 2280.4 | 2.28 | 2.31 | 2.28 | 3444 3468 3442 |
| 2320.4 | 2.29 | 2.32 | 2.29 | 3511 3535 3508 |
| 2360.4 | 2.30 | 2.33 | 2.29 | 3578 3601 3574 |
| 2400.4 | 2.31 | 2.34 | 2.31 | 3646 3675 3645 |
| 2440.4 | 2.30 | 2.34 | 2.30 | 3703 3731 3699 |
| 2480.4 | 2.32 | 2.34 | 2.31 | 3774 3797 3768 |
| 2520.4 | 2.32 | 2.35 | 2.31 | 3840 3863 3834 |
| 2560.4 | 2.33 | 2.35 | 2.32 | 3906 3929 3899 |
| 2600.4 | 2.33 | 2.36 | 2.32 | 3972 3994 3964 |
| 2640.4 | 2.34 | 2.36 | 2.33 | 4038 4059 4029 |
| 2680.4 | 2.34 | 2.37 | 2.33 | 4103 4124 4094 |
| 2720.4 | 2.35 | 2.37 | 2.34 | 4169 4190 4158 |
| 2760.4 | 2.35 | 2.38 | 2.34 | 4234 4255 4223 |
| 2800.4 | 2.36 | 2.38 | 2.34 | 4299 4319 4288 |
| 2840.4 | 2.36 | 2.38 | 2.35 | 4364 4384 4352 |
| 2880.4 | 2.36 | 2.39 | 2.35 | 4429 4449 4416 |
| 2920.4 | 2.37 | 2.39 | 2.35 | 4494 4514 4481 |
| 2960.4 | 2.37 | 2.39 | 2.36 | 4559 4579 4545 |
| 3000.4 | 2.37 | 2.39 | 2.36 | 4623 4643 4609 |

Where some of the whole tensor's principal values are negative and others positive the crystal is hyperbolic, and guides light on cones. These are the ranges over which the number of negative values stays the same, leaving out those narrower than 3 cm⁻¹:

| From (cm⁻¹) | To (cm⁻¹) | Signs |
| --- | --- | --- |
| 243 | 246 | one principal value negative |
| 279 | 282 | one principal value negative |
| 369 | 372 | one principal value negative |
| 381 | 390 | one principal value negative |
| 392 | 395 | one principal value negative |
| 439 | 446 | one principal value negative |
| 451 | 459 | one principal value negative |
| 469 | 472 | one principal value negative |
| 474 | 480 | one principal value negative |
| 509 | 513 | one principal value negative |
| 529 | 536 | one principal value negative |
| 539 | 543 | two negative |
| 554 | 563 | one principal value negative |
| 572 | 575 | one principal value negative |
| 582 | 586 | one principal value negative |
| 595 | 602 | one principal value negative |
| 602 | 605 | two negative |
| 606 | 612 | one principal value negative |
| 612 | 621 | two negative |
| 632 | 638 | one principal value negative |
| 643 | 649 | one principal value negative |
| 670 | 683 | one principal value negative |
| 684 | 691 | two negative |
| 696 | 704 | one principal value negative |
| 711 | 721 | one principal value negative |
| 722 | 738 | one principal value negative |
| 741 | 752 | one principal value negative |
| 754 | 771 | one principal value negative |
| 774 | 786 | one principal value negative |
| 839 | 845 | one principal value negative |
| 861 | 869 | two negative |
| 870 | 877 | one principal value negative |
| 879 | 888 | one principal value negative |
| 898 | 910 | one principal value negative |
| 922 | 945 | one principal value negative |
| 964 | 982 | one principal value negative |
| 1037 | 1047 | one principal value negative |
| 1060 | 1069 | one principal value negative |
| 1081 | 1085 | one principal value negative |
| 1098 | 1102 | two negative |
| 1102 | 1107 | one principal value negative |
| 1109 | 1121 | one principal value negative |
| 1124 | 1137 | one principal value negative |
| 1137 | 1142 | two negative |
| 1144 | 1148 | two negative |
| 1152 | 1155 | two negative |
| 1155 | 1181 | one principal value negative |
| 1181 | 1188 | two negative |
| 1189 | 1197 | two negative |
| 1197 | 1220 | one principal value negative |

A flat face binds a surface polariton near where ε rises through −1, and a small sphere resonates where it rises through −2. Taking each axis as if it were isotropic, and leaving out crossings that lie within 1 cm⁻¹ of a mode with strength along that axis:

| Axis | ε = −1 (cm⁻¹) | ε = −2 (cm⁻¹) |
| --- | --- | --- |
| x | 287, 307, 355, 458, 510, 543, 556, 571, 600, 608, 620, 635, 671, 678, 689, 697, 756, 774, 864, 883, 923, 971, 1039, 1062, 1103, 1123, 1138, 1151, 1165, 1186, 1197 | 287, 306, 355, 457, 510, 542, 556, 571, 600, 608, 618, 634, 671, 678, 688, 695, 755, 773, 863, 881, 922, 969, 1039, 1062, 1102, 1123, 1138, 1150, 1161, 1186, 1192 |
| y | 162, 202, 212, 237, 244, 281, 300, 346, 351, 358, 370, 388, 443, 477, 509, 523, 533, 542, 558, 596, 619, 632, 645, 693, 712, 724, 749, 758, 776, 841, 873, 927, 1038, 1062, 1114, 1131, 1142, 1145, 1153, 1183, 1193 | 162, 202, 212, 237, 244, 280, 345, 351, 358, 370, 387, 443, 477, 508, 522, 533, 541, 557, 596, 618, 644, 711, 724, 748, 757, 770, 773, 840, 870, 925, 1038, 1061, 1113, 1129, 1140, 1183, 1191 |
| z | 223, 301, 315, 345, 372, 380, 384, 403, 412, 441, 491, 510, 520, 572, 577, 584, 596, 606, 615, 658, 681, 689, 697, 711, 731, 742, 755, 767, 843, 864, 906, 925, 972, 1039, 1064, 1102, 1142, 1149, 1154, 1190 | 301, 372, 380, 383, 402, 412, 440, 491, 509, 519, 572, 583, 605, 614, 658, 681, 689, 696, 710, 729, 767, 842, 862, 904, 924, 969, 1039, 1063, 1101, 1142, 1147, 1153, 1186 |

With a break of under 0.5 cm⁻¹ taken as none, the widest band in which ε is under −1 is 1151.6–1165.5 cm⁻¹ along x, 860.6–872.9 cm⁻¹ along y and 722.1–730.9 cm⁻¹ along z. Such a band can end within 1 cm⁻¹ of a mode, and so at a crossing that the table leaves out.

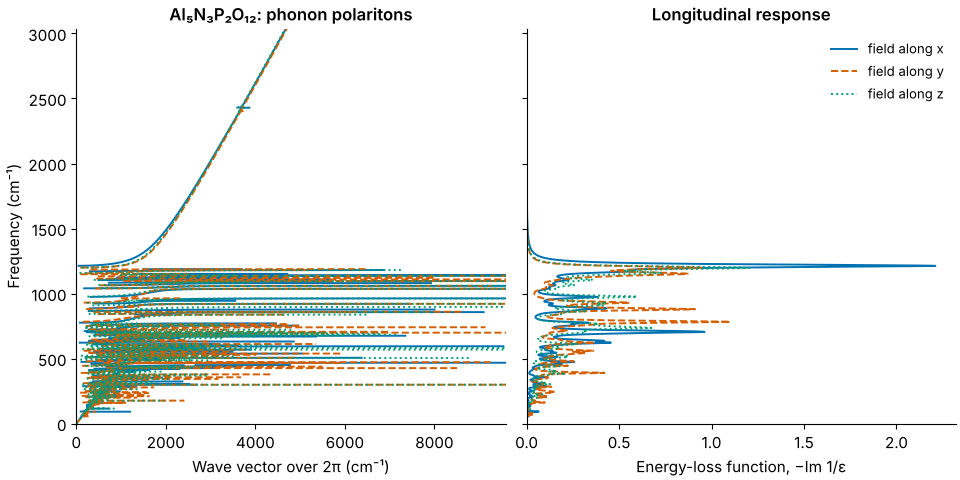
Left: the dispersion of light in polymorph S1 of Al5N3P2O12, without damping, for a field along each Cartesian axis. No wave travels where a curve is missing. Right: the energy-loss function with the assumed widths, which peaks at the longitudinal frequencies.

The widest ranges over which it is hyperbolic without a break, on a grid with steps of 0.51 cm⁻¹, are 1109–1188, 670–704 and 754–786 cm⁻¹.
